# The orderings of TiRe6Si2O18 on framework F3

The nominal charges in TiRe6Si2O18 are Ti +4, Re +4, Si +4 and O -2. This lists ways in which its elements can be arranged on one framework, each relaxed, atoms and cell together. These energies come from a learned interatomic potential, not from DFT, and are for static structures at zero pressure.

Framework F3 was taken from state S32. In its cell of 54 atoms, Si and Ti share sites, which gives 15 arrangements. With the shared sites taken as alike it has space group C2/m, and 4 symmetry operations map the cell on itself. Symmetry leaves 9 distinct ones, and all were relaxed.

The mean cell, in Å and degrees: a 4.617, b 4.629, c 27.884, α 91.9, β 93.7, γ 60.1
Its other atoms, in fractional coordinates:
Re 0.964 0.334 0.329
Re 0.898 0.334 0.164
Re 0.326 0.349 0.500
Re 0.232 0.667 0.164
Re 0.298 0.666 0.329
Re 0.675 0.651 0.500
Re 0.768 0.333 0.836
Re 0.702 0.334 0.670
Re 0.833 0.333 0.000
Re 0.036 0.666 0.670
Re 0.102 0.666 0.836
Re 0.167 0.667 0.000
O 0.026 0.309 0.545
O 0.898 0.000 0.208
O 0.649 0.683 0.373
O 0.332 0.317 0.373
O 0.665 0.309 0.455
O 0.548 0.313 0.120
O 0.583 0.685 0.208
O 0.964 0.000 0.373
O 0.861 0.687 0.120
O 0.613 0.315 0.286
O 0.348 0.000 0.453
O 0.299 0.000 0.286
O 0.652 0.000 0.548
O 0.268 0.315 0.208
O 0.335 0.691 0.545
O 0.928 0.686 0.286
O 0.234 0.000 0.120
O 0.974 0.691 0.455
O 0.518 0.687 0.044
O 0.701 0.000 0.714
O 0.138 0.314 0.879
O 0.417 0.315 0.792
O 0.483 0.315 0.957
O 0.351 0.316 0.626
O 0.387 0.685 0.714
O 0.452 0.686 0.879
O 0.668 0.684 0.626
O 0.732 0.685 0.792
O 0.797 0.685 0.957
O 0.767 0.000 0.879
O 0.831 0.000 0.044
O 0.072 0.315 0.714
O 0.204 0.313 0.044
O 0.102 0.000 0.792
O 0.036 0.000 0.626
O 0.168 0.000 0.957
The shared sites:
1 0.668 0.000 0.413
2 0.598 0.000 0.247
3 0.332 0.000 0.587
4 0.468 0.000 0.918
5 0.402 0.000 0.753
6 0.533 0.000 0.082

Each line gives the elements on the shared sites in that order, the space group before relaxing if it isn't P1, the number of arrangements that symmetry makes the same as this one, the relaxed volume in Å³/atom, and the energy in meV per atom above the lowest state of TiRe6Si2O18 that the search found. 

Si Ti Si Ti Si Si, Cm, ×2, 9.60, +40.7
Si Ti Si Si Ti Si, C2/m, ×1, 9.60, +40.6
Ti Si Ti Si Si Si, C2/m, ×1, 9.49, +28.2
Si Si Si Ti Si Ti, C2/m, ×1, 9.58, +42.7
Si Ti Si Si Si Ti, Cm, ×2, 9.60, +42.4
Si Si Ti Ti Si Si, Cm, ×2, 9.53, +34.9
Si Ti Ti Si Si Si, Cm, ×2, 9.53, +34.9
Ti Ti Si Si Si Si, Cm, ×2, 9.53, +36.6
Si Si Ti Si Si Ti, Cm, ×2, 9.53, +34.8

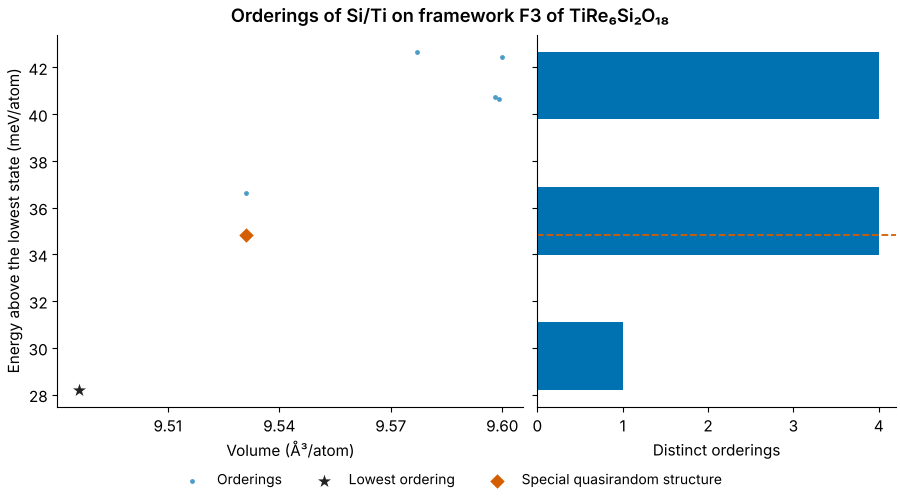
The 9 distinct orderings of Si/Ti in the 54-atom cell of framework F3 lie from +28.2 to +42.7 meV/atom once relaxed. The special quasirandom structure lies at +34.8. The mean over all arrangements is +37.4.
